# The search for the structures of Cr2SnCl10

The nominal charges in Cr2SnCl10 are Cr +3, Sn +4 and Cl -1. A search relaxed 28838 starts, in cells of up to 52 atoms, and found 2831 distinct states, numbered from the lowest. These energies come from a learned interatomic potential, not from DFT, and are for static structures at zero pressure. They are in meV per atom above the lowest state. A structure is given by its space group, its conventional cell in Å and degrees, and one atom of each site, with its Wyckoff position and fractional coordinates. Wave vectors and meshes refer to the primitive cell that was calculated, which isn't always the one printed. An atom's neighbours are those within 1.2 times the distance of its nearest, with each distance scaled by the two atoms' covalent radii, and any within the sum of those radii.

## The course of the search

Of the states, 229 lie within 5 meV/atom of the lowest, 300 within 10, 373 within 25, 1072 within 50 and 1529 within 100. After the first search, 3 more lineages each began from starts of their own, and then all were merged. Before the merger the first search ended at +0.2 meV/atom, and the others at 0.0, +0.1 and +0.2. No start reached the lowest state directly: it came from changing or reordering another. Within 50 meV/atom of it, starts reached 1073 states, 583 of them only once and 187 twice. By the Chao1 estimate about 902 more in that range were missed.

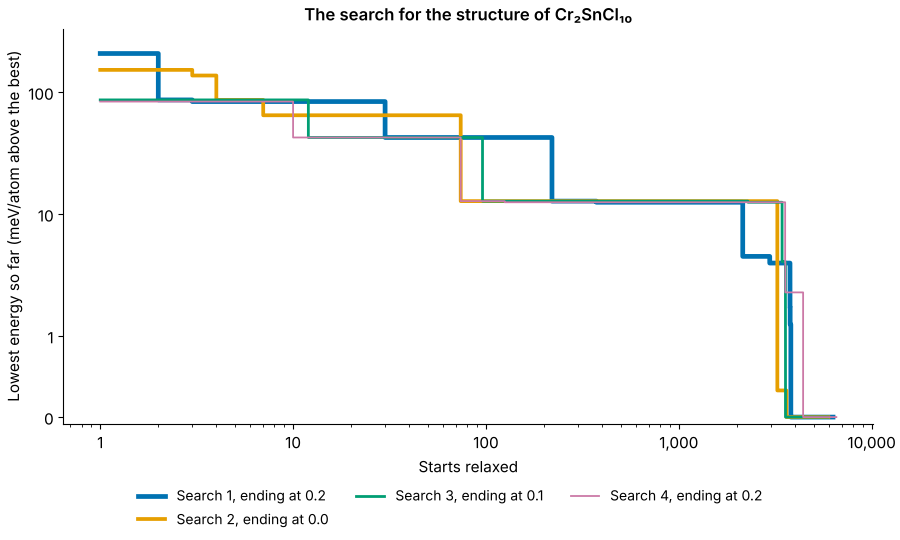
The lowest energy against the number of starts in 4 independent searches, which ended at 0.2, 0.0, 0.1 and 0.2 meV/atom above the lowest state. The curves use each state's final energy, so a curve can fall below the end that its search recorded. They were then merged, and 3,960 more starts, not shown, found nothing lower. The energy axis is linear up to 1 meV/atom and logarithmic above.

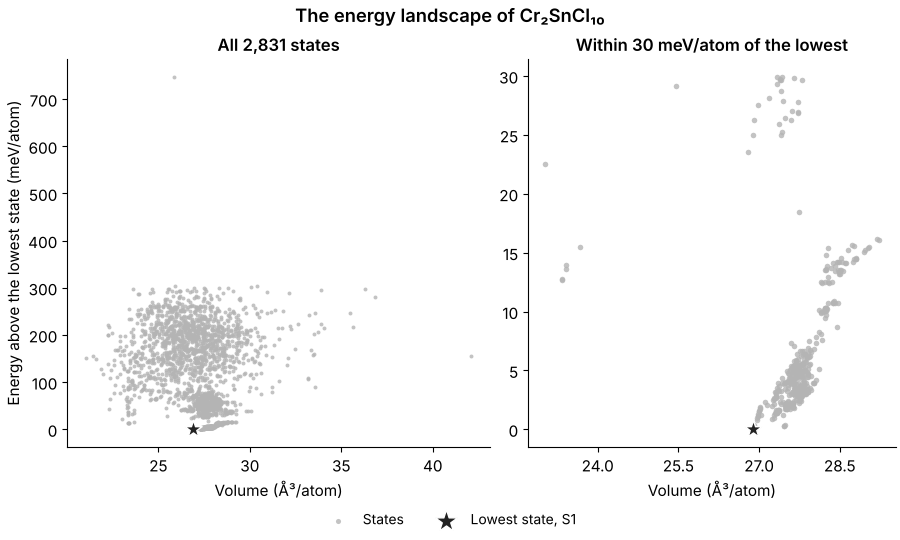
The energy and volume of the 2,831 states that the search relaxed fully, of which 396 lie within 30 meV/atom of the lowest. The lowest, S1, has space group P1 and 26.89 Å³/atom. Only the lower starts were followed to the end, so high states are under-counted.

## The low-lying structures

S1, with 26 atoms in the cell that was calculated:
P1; a 5.896, b 10.270, c 11.711, α 89.9, β 80.4, γ 90.0
Cr 0.112 0.603 0.501
Cr 0.612 0.435 0.501
Cr 0.112 0.936 0.500
Cr 0.612 0.102 0.500
Sn 0.614 0.269 0.000
Sn 0.112 0.773 0.001
Cl 0.421 0.396 0.888
Cl 0.853 0.899 0.118
Cl 0.874 0.144 0.883
Cl 0.353 0.143 0.118
Cl 0.750 0.946 0.617
Cl 0.501 0.269 0.386
Cl 0.250 0.092 0.617
Cl 0.974 0.446 0.384
Cl 0.723 0.268 0.615
Cl 0.974 0.093 0.384
Cl 0.223 0.769 0.615
Cl 0.474 0.592 0.384
Cl 0.001 0.770 0.386
Cl 0.749 0.592 0.617
Cl 0.474 0.946 0.384
Cl 0.249 0.446 0.617
Cl 0.917 0.648 0.889
Cl 0.307 0.647 0.113
Cl 0.371 0.899 0.882
Cl 0.807 0.394 0.113
Cr has 6 Cl at 2.33–2.34 Å; Sn has 4 Cl at 2.28 Å.
Volume 26.89 Å³/atom. Energy 0.0 meV/atom.
By those neighbours, the Cr polyhedra share edges with one another and form sheets; no two Sn share an anion. All the bonds between cations and anions together form isolated groups and sheets.

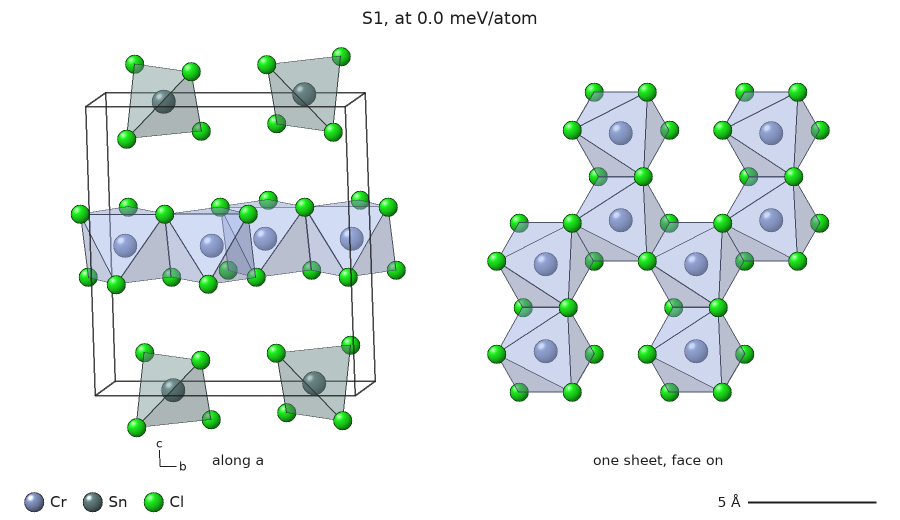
S1, at 0.0 meV/atom, seen along a (left) and as one sheet, face on (right), with its conventional cell outlined. Polyhedra are drawn round Cr and Sn.

S2, with 52 atoms in the cell that was calculated:
C2; a 24.245, b 10.233, c 11.855, α 90.0, β 103.8, γ 90.0
Cr 4c 0.000 0.683 0.250
Cr 2b 0.000 0.848 0.500
Cr 4c 0.000 0.349 0.750
Cr 2a 0.000 0.183 0.000
Cr 2a 0.000 0.850 0.000
Cr 2b 0.000 0.182 0.500
Sn 4c 0.226 0.834 0.449
Sn 4c 0.226 0.199 0.948
Cl 4c 0.443 0.517 0.900
Cl 4c 0.057 0.515 0.351
Cl 4c 0.057 0.015 0.600
Cl 4c 0.443 0.016 0.149
Cl 4c 0.298 0.158 0.672
Cl 4c 0.194 0.802 0.612
Cl 4c 0.297 0.875 0.172
Cl 4c 0.322 0.177 0.999
Cl 4c 0.322 0.856 0.499
Cl 4c 0.312 0.521 0.643
Cl 4c 0.194 0.229 0.111
Cl 4c 0.444 0.342 0.136
Cl 4c 0.057 0.839 0.367
Cl 4c 0.056 0.190 0.364
Cl 4c 0.443 0.693 0.133
Cl 4c 0.444 0.840 0.884
Cl 4c 0.057 0.339 0.616
Cl 4c 0.056 0.691 0.616
Cl 4c 0.443 0.193 0.884
Cl 4c 0.188 0.012 0.856
Cr has 6 Cl at 2.33–2.34 Å; Sn has 4 Cl at 2.27–2.29 Å.
Volume 27.47 Å³/atom. Energy +0.2 meV/atom.
By those neighbours, the Cr polyhedra share edges with one another and form sheets; no two Sn share an anion. All the bonds between cations and anions together form isolated groups and sheets.

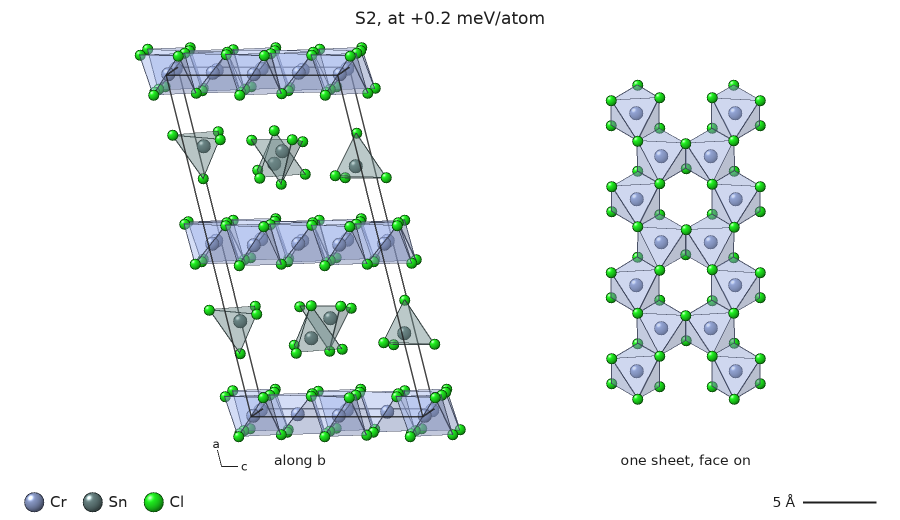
S2, at +0.2 meV/atom, seen along b (left) and as one sheet, face on (right), with its conventional cell outlined. Polyhedra are drawn round Cr and Sn.

S3, with 52 atoms in the cell that was calculated:
P1; a 10.231, b 11.859, c 13.184, α 103.3, β 112.8, γ 90.0
Cr 0.079 0.289 0.485
Cr 0.912 0.039 0.484
Cr 0.411 0.289 0.484
Cr 0.578 0.039 0.484
Cr 0.078 0.789 0.484
Cr 0.912 0.539 0.484
Cr 0.412 0.789 0.485
Cr 0.579 0.539 0.484
Sn 0.200 0.011 0.032
Sn 0.652 0.067 0.937
Sn 0.838 0.511 0.032
Sn 0.289 0.567 0.937
Cl 0.082 0.965 0.839
Cl 0.224 0.372 0.873
Cl 0.063 0.458 0.109
Cl 0.686 0.415 0.080
Cl 0.476 0.480 0.596
Cl 0.428 0.122 0.860
Cl 0.625 0.230 0.597
Cl 0.513 0.349 0.371
Cl 0.802 0.495 0.598
Cl 0.188 0.332 0.370
Cl 0.303 0.246 0.599
Cl 0.688 0.083 0.371
Cl 0.865 0.349 0.371
Cl 0.126 0.480 0.598
Cl 0.014 0.098 0.372
Cl 0.978 0.229 0.598
Cl 0.805 0.163 0.889
Cl 0.726 0.113 0.129
Cl 0.764 0.464 0.840
Cl 0.401 0.914 0.079
Cl 0.090 0.664 0.890
Cl 0.650 0.872 0.873
Cl 0.053 0.956 0.109
Cl 0.365 0.098 0.371
Cl 0.478 0.980 0.598
Cl 0.364 0.598 0.373
Cl 0.626 0.729 0.598
Cl 0.512 0.849 0.371
Cl 0.802 0.995 0.598
Cl 0.189 0.832 0.370
Cl 0.302 0.746 0.599
Cl 0.689 0.583 0.371
Cl 0.865 0.849 0.371
Cl 0.126 0.980 0.596
Cl 0.012 0.598 0.370
Cl 0.978 0.730 0.597
Cl 0.437 0.619 0.860
Cl 0.409 0.613 0.129
Cl 0.264 0.206 0.097
Cl 0.838 0.706 0.096
Cr has 6 Cl at 2.33–2.34 Å; Sn has 4 Cl at 2.27–2.29 Å.
Volume 27.46 Å³/atom. Energy +0.3 meV/atom.
By those neighbours, the Cr polyhedra share edges with one another and form sheets; no two Sn share an anion. All the bonds between cations and anions together form isolated groups and sheets.

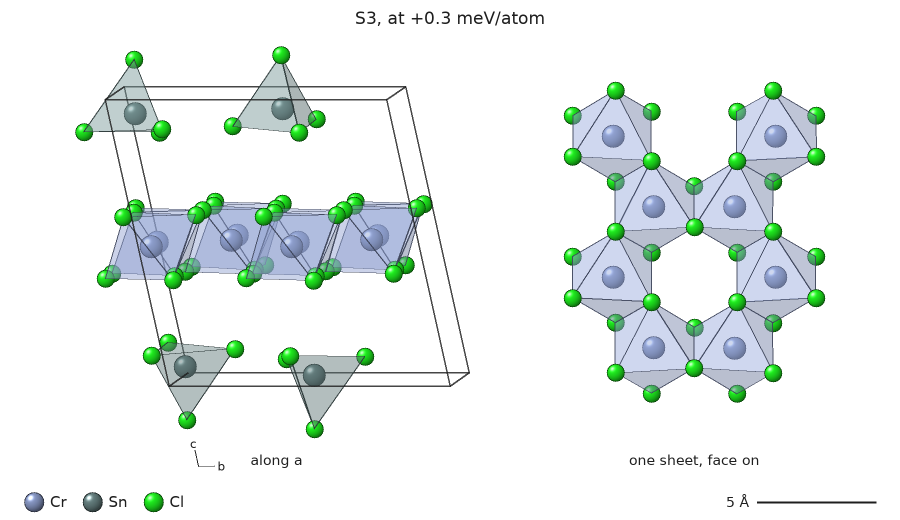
S3, at +0.3 meV/atom, seen along a (left) and as one sheet, face on (right), with its conventional cell outlined. Polyhedra are drawn round Cr and Sn.

S4, with 26 atoms in the cell that was calculated:
P1; a 5.904, b 10.258, c 11.642, α 95.3, β 94.6, γ 90.1
Cr 0.252 0.585 0.499
Cr 0.752 0.418 0.499
Cr 0.247 0.918 0.501
Cr 0.747 0.085 0.501
Sn 0.012 0.000 0.004
Sn 0.489 0.495 0.996
Cl 0.736 0.385 0.113
Cl 0.695 0.614 0.884
Cl 0.251 0.141 0.119
Cl 0.224 0.865 0.889
Cl 0.551 0.917 0.384
Cl 0.941 0.939 0.616
Cl 0.053 0.064 0.386
Cl 0.441 0.087 0.616
Cl 0.585 0.239 0.384
Cl 0.417 0.763 0.615
Cl 0.083 0.739 0.384
Cl 0.913 0.263 0.616
Cl 0.445 0.439 0.614
Cl 0.558 0.563 0.384
Cl 0.948 0.586 0.616
Cl 0.058 0.415 0.384
Cl 0.274 0.629 0.110
Cl 0.254 0.354 0.879
Cl 0.807 0.883 0.117
Cl 0.765 0.111 0.888
Cr has 6 Cl at 2.33–2.34 Å; Sn has 4 Cl at 2.28 Å.
Volume 26.91 Å³/atom. Energy +0.3 meV/atom.
By those neighbours, the Cr polyhedra share edges with one another and form sheets; no two Sn share an anion. All the bonds between cations and anions together form isolated groups and sheets.

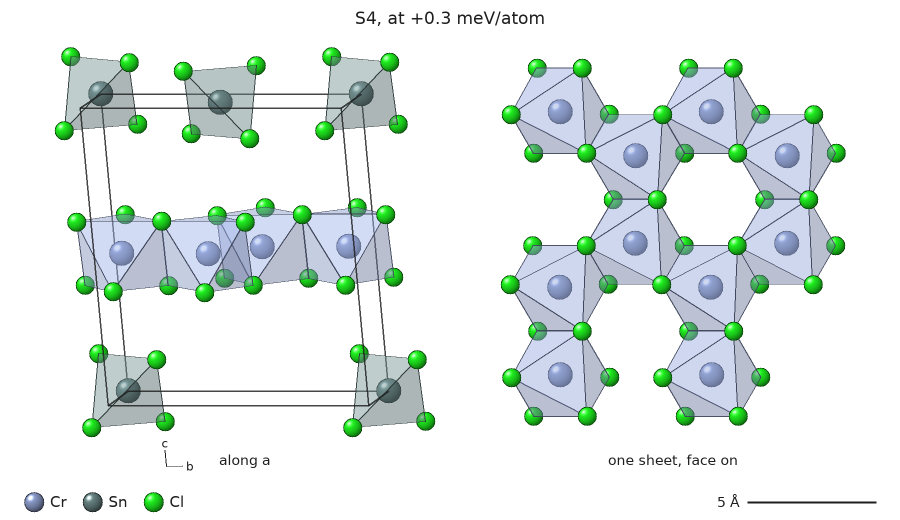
S4, at +0.3 meV/atom, seen along a (left) and as one sheet, face on (right), with its conventional cell outlined. Polyhedra are drawn round Cr and Sn.

S5, with 52 atoms in the cell that was calculated:
P21; a 11.780, b 10.257, c 11.832, α 90.0, β 90.4, γ 90.0
Cr 2a 0.501 0.250 0.374
Cr 2a 0.500 0.416 0.125
Cr 2a 0.501 0.249 0.875
Cr 2a 0.501 0.416 0.625
Sn 2a 0.952 0.435 0.459
Sn 2a 0.954 0.064 0.963
Cl 2a 0.112 0.961 0.362
Cl 2a 0.894 0.608 0.350
Cl 2a 0.388 0.083 0.800
Cl 2a 0.614 0.082 0.950
Cl 2a 0.387 0.406 0.286
Cl 2a 0.615 0.260 0.213
Cl 2a 0.613 0.406 0.964
Cl 2a 0.387 0.259 0.035
Cl 2a 0.855 0.926 0.538
Cl 2a 0.114 0.745 0.616
Cl 2a 0.146 0.079 0.981
Cl 2a 0.385 0.908 0.536
Cl 2a 0.889 0.252 0.882
Cl 2a 0.909 0.889 0.851
Cl 2a 0.387 0.084 0.300
Cl 2a 0.613 0.082 0.448
Cl 2a 0.387 0.405 0.785
Cl 2a 0.616 0.261 0.714
Cl 2a 0.390 0.258 0.536
Cl 2a 0.875 0.037 0.136
Cr has 6 Cl at 2.33–2.34 Å; Sn has 4 Cl at 2.27–2.29 Å.
Volume 27.49 Å³/atom. Energy +0.4 meV/atom.
By those neighbours, the Cr polyhedra share edges with one another and form sheets; no two Sn share an anion. All the bonds between cations and anions together form isolated groups and sheets.

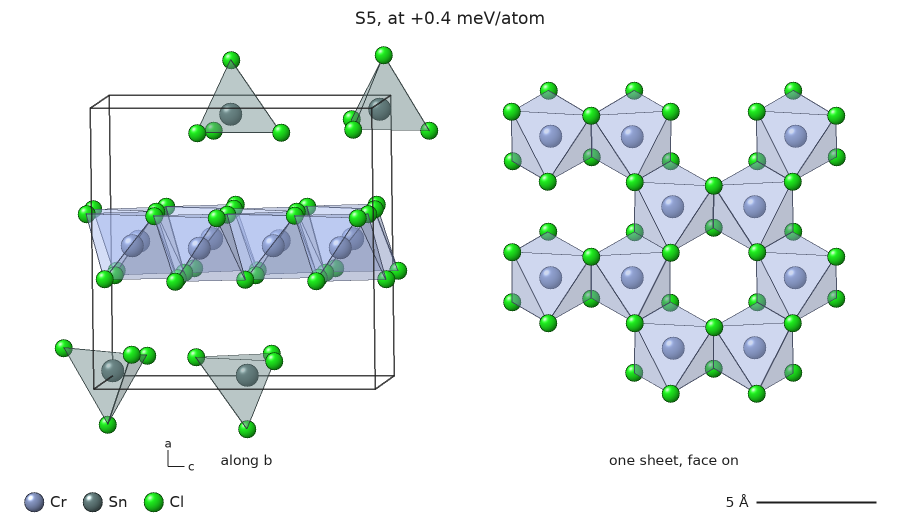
S5, at +0.4 meV/atom, seen along b (left) and as one sheet, face on (right), with its conventional cell outlined. Polyhedra are drawn round Cr and Sn.

S6, with 52 atoms in the cell that was calculated:
P1; a 5.900, b 10.280, c 23.133, α 90.0, β 92.7, γ 90.0
Cr 0.514 0.749 0.004
Cr 0.014 0.916 0.003
Cr 0.013 0.249 0.004
Cr 0.514 0.416 0.005
Cr 0.259 0.254 0.505
Cr 0.759 0.422 0.506
Cr 0.755 0.754 0.504
Cr 0.255 0.921 0.504
Sn 0.852 0.523 0.254
Sn 0.922 0.022 0.254
Sn 0.129 0.084 0.754
Sn 0.626 0.588 0.754
Cl 0.348 0.906 0.062
Cl 0.849 0.759 0.061
Cl 0.379 0.584 0.062
Cl 0.421 0.765 0.446
Cl 0.920 0.911 0.446
Cl 0.392 0.089 0.446
Cl 0.638 0.667 0.303
Cl 0.136 0.167 0.205
Cl 0.069 0.622 0.189
Cl 0.707 0.123 0.320
Cl 0.849 0.405 0.062
Cl 0.348 0.260 0.063
Cl 0.876 0.082 0.061
Cl 0.923 0.264 0.448
Cl 0.425 0.411 0.447
Cl 0.895 0.587 0.447
Cl 0.167 0.882 0.301
Cl 0.093 0.419 0.319
Cl 0.681 0.918 0.190
Cl 0.608 0.382 0.207
Cl 0.094 0.411 0.564
Cl 0.593 0.265 0.563
Cl 0.120 0.087 0.562
Cl 0.678 0.260 0.947
Cl 0.179 0.406 0.947
Cl 0.651 0.582 0.947
Cl 0.897 0.960 0.695
Cl 0.846 0.461 0.699
Cl 0.404 0.464 0.810
Cl 0.619 0.589 0.562
Cl 0.589 0.911 0.562
Cl 0.090 0.765 0.562
Cl 0.349 0.211 0.699
Cl 0.180 0.760 0.945
Cl 0.680 0.906 0.945
Cl 0.152 0.083 0.947
Cl 0.396 0.714 0.695
Cl 0.908 0.209 0.811
Cl 0.858 0.714 0.813
Cl 0.360 0.958 0.813
Cr has 6 Cl at 2.33–2.34 Å; Sn has 4 Cl at 2.28 Å.
Volume 26.95 Å³/atom. Energy +0.8 meV/atom.
By those neighbours, the Cr polyhedra share edges with one another and form sheets; no two Sn share an anion. All the bonds between cations and anions together form isolated groups and sheets.

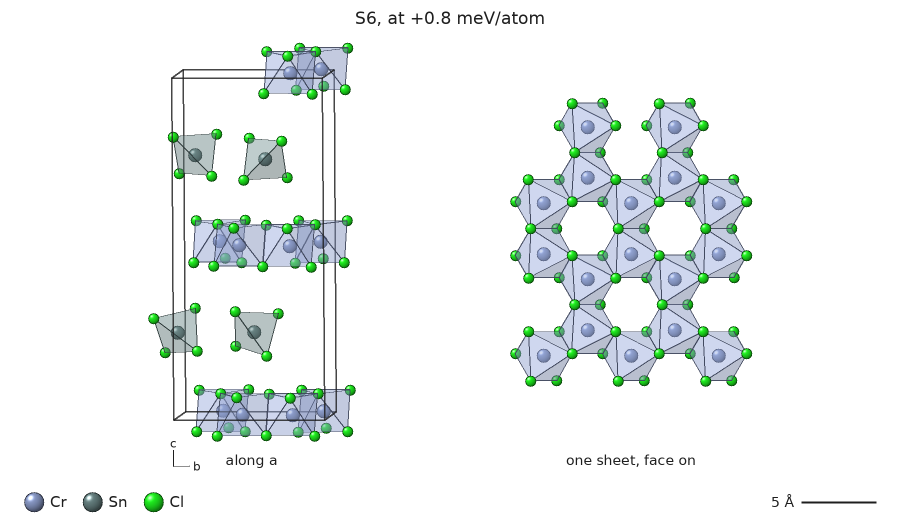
S6, at +0.8 meV/atom, seen along a (left) and as one sheet, face on (right), with its conventional cell outlined. Polyhedra are drawn round Cr and Sn.

S7, with 52 atoms in the cell that was calculated:
P1; a 11.814, b 11.841, c 12.851, α 66.3, β 84.3, γ 60.2
Cr 0.739 0.099 0.999
Cr 0.906 0.766 0.000
Cr 0.407 0.765 0.998
Cr 0.239 0.598 0.999
Cr 0.740 0.599 0.998
Cr 0.906 0.266 0.998
Cr 0.406 0.266 0.999
Cr 0.239 0.098 0.998
Sn 0.650 0.058 0.500
Sn 0.173 0.134 0.549
Sn 0.664 0.554 0.497
Sn 0.153 0.691 0.446
Cl 0.090 0.696 0.114
Cl 0.555 0.167 0.885
Cl 0.055 0.668 0.885
Cl 0.589 0.197 0.114
Cl 0.327 0.532 0.391
Cl 0.725 0.821 0.602
Cl 0.586 0.785 0.370
Cl 0.118 0.243 0.355
Cl 0.206 0.275 0.607
Cl 0.963 0.729 0.373
Cl 0.459 0.165 0.384
Cl 0.508 0.542 0.614
Cl 0.913 0.051 0.113
Cl 0.879 0.991 0.885
Cl 0.233 0.312 0.884
Cl 0.264 0.374 0.112
Cl 0.414 0.549 0.112
Cl 0.380 0.989 0.883
Cl 0.732 0.814 0.885
Cl 0.767 0.374 0.113
Cl 0.090 0.198 0.111
Cl 0.557 0.667 0.883
Cl 0.055 0.167 0.883
Cl 0.589 0.698 0.112
Cl 0.006 0.100 0.630
Cl 0.851 0.475 0.605
Cl 0.612 0.165 0.623
Cl 0.159 0.898 0.381
Cl 0.162 0.605 0.640
Cl 0.806 0.084 0.390
Cl 0.711 0.416 0.399
Cl 0.361 0.917 0.601
Cl 0.912 0.551 0.114
Cl 0.880 0.491 0.884
Cl 0.233 0.813 0.884
Cl 0.267 0.873 0.112
Cl 0.412 0.051 0.113
Cl 0.379 0.490 0.885
Cl 0.732 0.314 0.884
Cl 0.765 0.875 0.113
Cr has 6 Cl at 2.33–2.34 Å; Sn has 4 Cl at 2.28–2.29 Å.
Volume 27.25 Å³/atom. Energy +0.8 meV/atom.
By those neighbours, the Cr polyhedra share edges with one another and form sheets; no two Sn share an anion. All the bonds between cations and anions together form isolated groups and sheets.

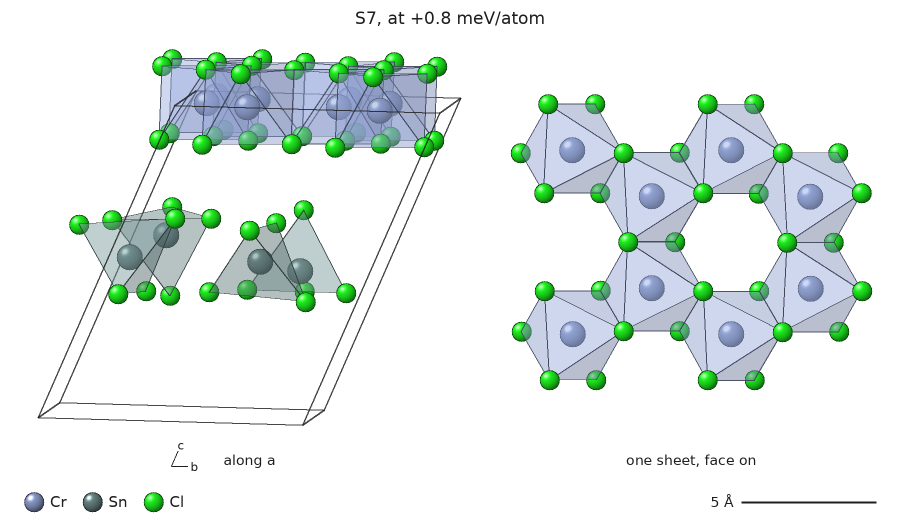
S7, at +0.8 meV/atom, seen along a (left) and as one sheet, face on (right), with its conventional cell outlined. Polyhedra are drawn round Cr and Sn.

S8, with 52 atoms in the cell that was calculated:
P1; a 5.898, b 10.280, c 23.142, α 90.0, β 92.2, γ 90.0
Cr 0.489 0.755 0.996
Cr 0.989 0.922 0.996
Cr 0.993 0.255 0.995
Cr 0.493 0.422 0.995
Cr 0.736 0.256 0.494
Cr 0.236 0.424 0.495
Cr 0.236 0.756 0.496
Cr 0.736 0.923 0.495
Sn 0.081 0.509 0.745
Sn 0.148 0.009 0.746
Sn 0.865 0.089 0.245
Sn 0.366 0.590 0.246
Cl 0.654 0.912 0.938
Cl 0.156 0.765 0.939
Cl 0.633 0.590 0.939
Cl 0.569 0.767 0.554
Cl 0.068 0.913 0.554
Cl 0.594 0.090 0.552
Cl 0.315 0.618 0.808
Cl 0.914 0.118 0.682
Cl 0.849 0.645 0.692
Cl 0.374 0.872 0.695
Cl 0.162 0.411 0.937
Cl 0.661 0.266 0.937
Cl 0.129 0.087 0.938
Cl 0.069 0.266 0.552
Cl 0.570 0.413 0.552
Cl 0.098 0.589 0.553
Cl 0.921 0.899 0.807
Cl 0.307 0.399 0.684
Cl 0.380 0.146 0.799
Cl 0.856 0.373 0.795
Cl 0.903 0.413 0.436
Cl 0.403 0.267 0.436
Cl 0.876 0.089 0.438
Cl 0.327 0.265 0.053
Cl 0.827 0.412 0.053
Cl 0.351 0.587 0.053
Cl 0.096 0.964 0.304
Cl 0.145 0.464 0.302
Cl 0.587 0.465 0.189
Cl 0.376 0.591 0.438
Cl 0.404 0.913 0.437
Cl 0.904 0.766 0.438
Cl 0.644 0.215 0.302
Cl 0.821 0.766 0.055
Cl 0.320 0.912 0.054
Cl 0.851 0.090 0.053
Cl 0.596 0.716 0.304
Cl 0.086 0.214 0.189
Cl 0.135 0.716 0.187
Cl 0.633 0.963 0.187
Cr has 6 Cl at 2.33–2.34 Å; Sn has 4 Cl at 2.28 Å.
Volume 26.96 Å³/atom. Energy +1.0 meV/atom.
By those neighbours, the Cr polyhedra share edges with one another and form sheets; no two Sn share an anion. All the bonds between cations and anions together form isolated groups and sheets.

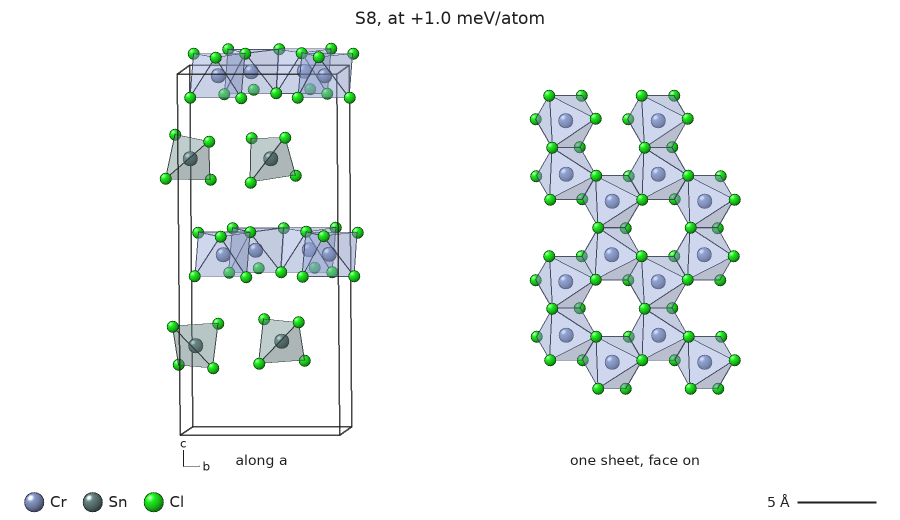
S8, at +1.0 meV/atom, seen along a (left) and as one sheet, face on (right), with its conventional cell outlined. Polyhedra are drawn round Cr and Sn.

S9, with 52 atoms in the cell that was calculated:
P1; a 11.821, b 11.823, c 12.813, α 85.2, β 67.1, γ 60.2
Cr 0.479 0.498 0.998
Cr 0.313 0.831 0.997
Cr 0.980 0.498 0.995
Cr 0.312 0.331 0.997
Cr 0.980 0.997 0.996
Cr 0.813 0.330 0.996
Cr 0.479 0.998 0.997
Cr 0.813 0.831 0.995
Sn 0.902 0.961 0.501
Sn 0.381 0.073 0.549
Sn 0.432 0.553 0.445
Sn 0.907 0.461 0.493
Cl 0.527 0.822 0.883
Cl 0.204 0.969 0.882
Cl 0.380 0.646 0.883
Cl 0.265 0.506 0.112
Cl 0.088 0.359 0.109
Cl 0.913 0.683 0.108
Cl 0.164 0.087 0.621
Cl 0.459 0.057 0.355
Cl 0.128 0.914 0.388
Cl 0.783 0.990 0.388
Cl 0.026 0.824 0.880
Cl 0.204 0.469 0.882
Cl 0.881 0.646 0.880
Cl 0.766 0.506 0.110
Cl 0.089 0.858 0.110
Cl 0.412 0.683 0.112
Cl 0.787 0.149 0.623
Cl 0.913 0.791 0.603
Cl 0.020 0.259 0.389
Cl 0.016 0.449 0.609
Cl 0.027 0.322 0.881
Cl 0.703 0.469 0.883
Cl 0.878 0.146 0.883
Cl 0.766 0.005 0.110
Cl 0.590 0.857 0.109
Cl 0.410 0.183 0.112
Cl 0.674 0.526 0.603
Cl 0.917 0.611 0.372
Cl 0.638 0.354 0.391
Cl 0.487 0.712 0.376
Cl 0.526 0.324 0.883
Cl 0.702 0.972 0.883
Cl 0.380 0.145 0.882
Cl 0.265 0.006 0.111
Cl 0.589 0.359 0.112
Cl 0.913 0.182 0.110
Cl 0.320 0.600 0.640
Cl 0.283 0.546 0.378
Cl 0.534 0.891 0.603
Cl 0.367 0.255 0.615
Cr has 6 Cl at 2.33–2.34 Å; Sn has 4 Cl at 2.28–2.29 Å.
Volume 27.27 Å³/atom. Energy +1.0 meV/atom.
By those neighbours, the Cr polyhedra share edges with one another and form sheets; no two Sn share an anion. All the bonds between cations and anions together form isolated groups and sheets.

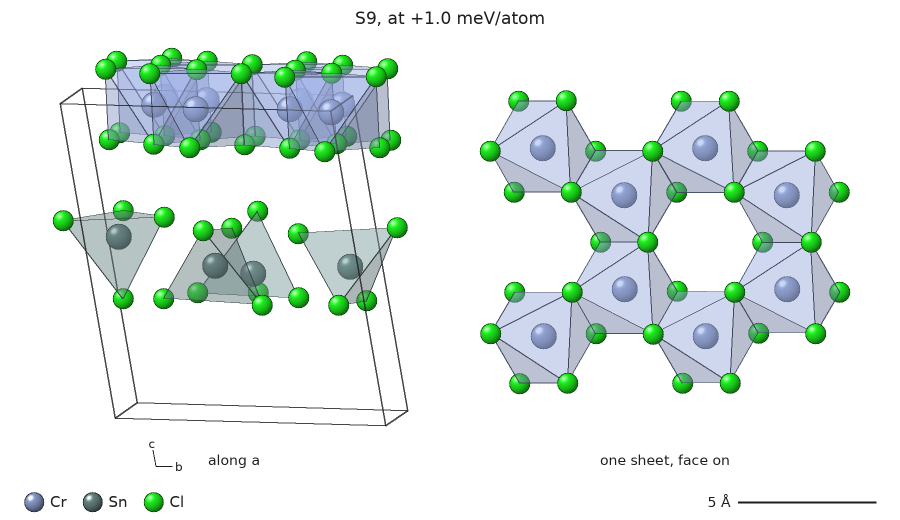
S9, at +1.0 meV/atom, seen along a (left) and as one sheet, face on (right), with its conventional cell outlined. Polyhedra are drawn round Cr and Sn.

S10, with 52 atoms in the cell that was calculated:
P1; a 5.900, b 12.031, c 20.550, α 77.5, β 90.0, γ 80.3
Cr 0.779 0.503 0.694
Cr 0.279 0.505 0.777
Cr 0.773 0.499 0.528
Cr 0.274 0.503 0.944
Cr 0.781 0.494 0.195
Cr 0.282 0.493 0.279
Cr 0.775 0.501 0.028
Cr 0.274 0.496 0.445
Sn 0.784 0.999 0.538
Sn 0.260 0.991 0.291
Sn 0.308 0.002 0.036
Sn 0.263 0.004 0.783
Cl 0.976 0.114 0.462
Cl 0.533 0.873 0.247
Cl 0.522 0.115 0.587
Cl 0.046 0.880 0.615
Cl 0.136 0.382 0.538
Cl 0.384 0.619 0.847
Cl 0.637 0.387 0.963
Cl 0.917 0.621 0.756
Cl 0.167 0.390 0.874
Cl 0.910 0.619 0.936
Cl 0.667 0.386 0.627
Cl 0.417 0.619 0.684
Cl 0.885 0.616 0.595
Cl 0.144 0.389 0.714
Cl 0.409 0.614 0.508
Cl 0.644 0.390 0.788
Cl 0.440 0.114 0.334
Cl 0.078 0.880 0.371
Cl 0.990 0.096 0.212
Cl 0.592 0.888 0.488
Cl 0.579 0.900 0.982
Cl 0.520 0.879 0.739
Cl 0.495 0.105 0.093
Cl 0.117 0.877 0.105
Cl 0.138 0.386 0.036
Cl 0.389 0.608 0.347
Cl 0.637 0.382 0.466
Cl 0.919 0.609 0.259
Cl 0.171 0.379 0.377
Cl 0.910 0.612 0.434
Cl 0.671 0.381 0.125
Cl 0.418 0.609 0.186
Cl 0.885 0.613 0.098
Cl 0.145 0.379 0.214
Cl 0.411 0.616 0.009
Cl 0.646 0.378 0.288
Cl 0.462 0.120 0.825
Cl 0.067 0.901 0.864
Cl 0.001 0.116 0.704
Cl 0.040 0.127 0.964
Cr has 6 Cl at 2.33–2.34 Å; Sn has 4 Cl at 2.28 Å.
Volume 26.97 Å³/atom. Energy +1.1 meV/atom.
By those neighbours, the Cr polyhedra share edges with one another and form sheets; no two Sn share an anion. All the bonds between cations and anions together form isolated groups and sheets.

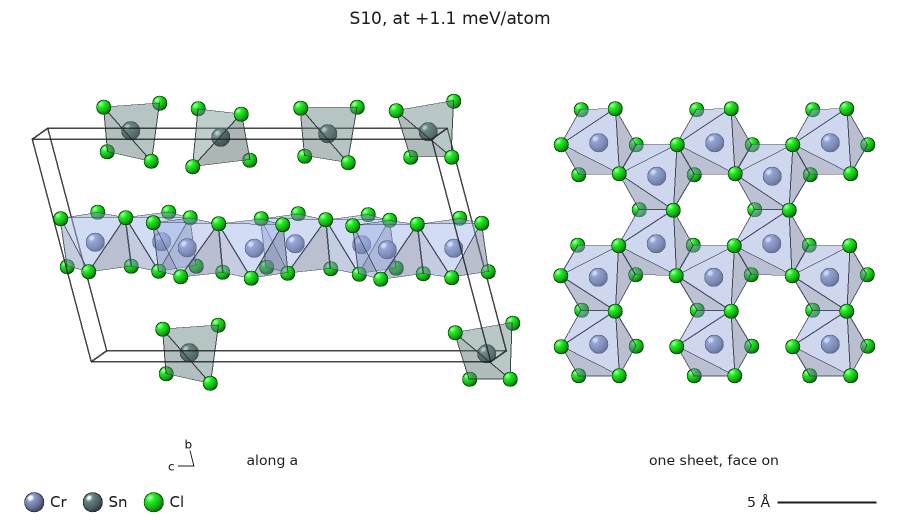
S10, at +1.1 meV/atom, seen along a (left) and as one sheet, face on (right), with its conventional cell outlined. Polyhedra are drawn round Cr and Sn.

S11, with 52 atoms in the cell that was calculated:
P1; a 5.897, b 11.762, c 20.552, α 93.5, β 90.0, γ 99.6
Cr 0.160 0.508 0.303
Cr 0.658 0.504 0.219
Cr 0.162 0.510 0.470
Cr 0.656 0.494 0.053
Cr 0.155 0.488 0.803
Cr 0.656 0.491 0.719
Cr 0.154 0.490 0.969
Cr 0.660 0.505 0.553
Sn 0.659 0.000 0.132
Sn 0.151 0.010 0.378
Sn 0.214 0.999 0.633
Sn 0.145 0.987 0.888
Cl 0.469 0.115 0.198
Cl 0.889 0.904 0.442
Cl 0.916 0.115 0.071
Cl 0.396 0.879 0.068
Cl 0.800 0.393 0.469
Cl 0.545 0.613 0.138
Cl 0.294 0.378 0.045
Cl 0.020 0.620 0.227
Cl 0.767 0.385 0.134
Cl 0.018 0.610 0.050
Cl 0.275 0.396 0.383
Cl 0.522 0.623 0.300
Cl 0.054 0.625 0.390
Cl 0.797 0.392 0.295
Cl 0.524 0.625 0.481
Cl 0.295 0.389 0.222
Cl 0.961 0.122 0.318
Cl 0.327 0.887 0.314
Cl 0.427 0.128 0.440
Cl 0.856 0.890 0.192
Cl 0.943 0.872 0.682
Cl 0.887 0.872 0.948
Cl 0.024 0.126 0.585
Cl 0.407 0.899 0.559
Cl 0.793 0.375 0.972
Cl 0.547 0.613 0.643
Cl 0.297 0.391 0.542
Cl 0.019 0.605 0.729
Cl 0.765 0.382 0.629
Cl 0.021 0.622 0.553
Cl 0.263 0.373 0.882
Cl 0.519 0.603 0.803
Cl 0.042 0.602 0.889
Cl 0.793 0.372 0.791
Cl 0.516 0.606 0.976
Cl 0.294 0.375 0.719
Cl 0.946 0.089 0.824
Cl 0.349 0.873 0.826
Cl 0.398 0.113 0.953
Cl 0.478 0.097 0.706
Cr has 6 Cl at 2.33–2.34 Å; Sn has 4 Cl at 2.28 Å.
Volume 26.98 Å³/atom. Energy +1.1 meV/atom.
By those neighbours, the Cr polyhedra share edges with one another and form sheets; no two Sn share an anion. All the bonds between cations and anions together form isolated groups and sheets.

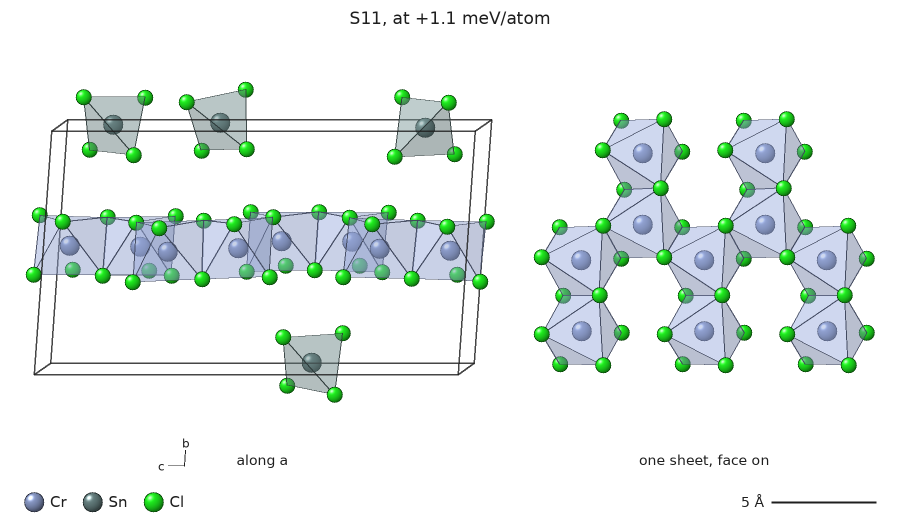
S11, at +1.1 meV/atom, seen along a (left) and as one sheet, face on (right), with its conventional cell outlined. Polyhedra are drawn round Cr and Sn.

S12, with 52 atoms in the cell that was calculated:
P1; a 10.264, b 11.834, c 13.088, α 116.1, β 90.0, γ 90.0
Cr 0.842 0.152 0.560
Cr 0.675 0.902 0.558
Cr 0.342 0.902 0.558
Cr 0.175 0.152 0.560
Cr 0.841 0.652 0.559
Cr 0.675 0.402 0.559
Cr 0.341 0.402 0.559
Cr 0.175 0.652 0.559
Sn 0.508 0.598 0.108
Sn 0.008 0.456 0.009
Sn 0.509 0.020 0.075
Sn 0.009 0.034 0.043
Cl 0.685 0.296 0.673
Cl 0.831 0.045 0.673
Cl 0.508 0.031 0.671
Cl 0.686 0.009 0.445
Cl 0.831 0.758 0.445
Cl 0.008 0.023 0.446
Cl 0.009 0.911 0.136
Cl 0.690 0.722 0.159
Cl 0.826 0.331 0.958
Cl 0.509 0.143 0.982
Cl 0.186 0.045 0.673
Cl 0.331 0.296 0.673
Cl 0.008 0.280 0.674
Cl 0.185 0.758 0.445
Cl 0.331 0.009 0.445
Cl 0.508 0.774 0.443
Cl 0.509 0.813 0.945
Cl 0.191 0.333 0.958
Cl 0.326 0.721 0.159
Cl 0.009 0.240 0.173
Cl 0.682 0.794 0.670
Cl 0.830 0.547 0.674
Cl 0.508 0.532 0.671
Cl 0.686 0.507 0.444
Cl 0.834 0.260 0.447
Cl 0.008 0.523 0.446
Cl 0.008 0.577 0.201
Cl 0.685 0.064 0.193
Cl 0.832 0.990 0.925
Cl 0.509 0.477 0.917
Cl 0.186 0.547 0.673
Cl 0.334 0.794 0.670
Cl 0.008 0.781 0.672
Cl 0.182 0.260 0.447
Cl 0.330 0.507 0.444
Cl 0.508 0.274 0.446
Cl 0.508 0.469 0.196
Cl 0.185 0.990 0.925
Cl 0.332 0.063 0.193
Cl 0.007 0.585 0.921
Cr has 6 Cl at 2.33–2.34 Å; Sn has 4 Cl at 2.28 Å.
Volume 27.45 Å³/atom. Energy +1.2 meV/atom.
By those neighbours, the Cr polyhedra share edges with one another and form sheets; no two Sn share an anion. All the bonds between cations and anions together form isolated groups and sheets.

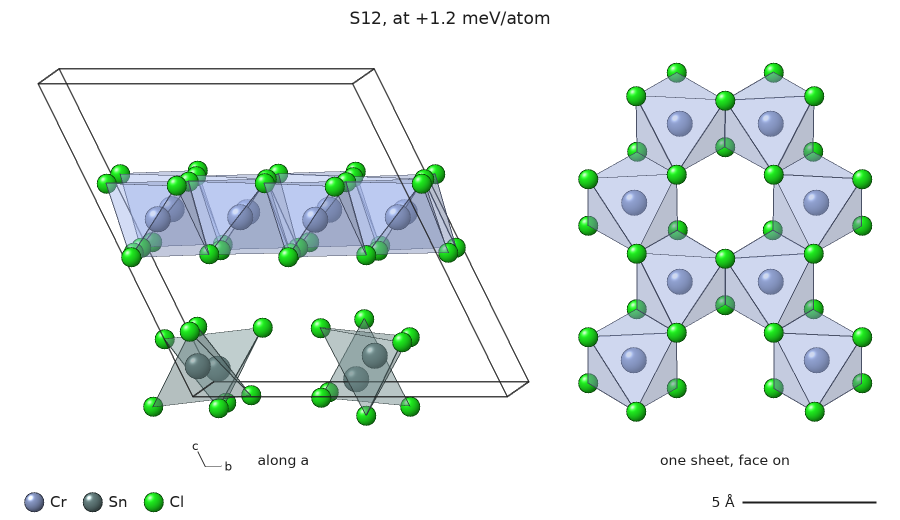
S12, at +1.2 meV/atom, seen along a (left) and as one sheet, face on (right), with its conventional cell outlined. Polyhedra are drawn round Cr and Sn.

S13, with 52 atoms in the cell that was calculated:
P1; a 11.825, b 11.827, c 12.371, α 99.2, β 99.5, γ 119.9
Cr 0.492 0.893 0.455
Cr 0.326 0.060 0.455
Cr 0.492 0.394 0.454
Cr 0.325 0.560 0.455
Cr 0.992 0.893 0.454
Cr 0.826 0.060 0.455
Cr 0.992 0.393 0.454
Cr 0.825 0.560 0.454
Sn 0.873 0.442 0.006
Sn 0.957 0.927 0.954
Sn 0.358 0.526 0.954
Sn 0.443 0.012 0.903
Cl 0.516 0.084 0.098
Cl 0.895 0.281 0.070
Cl 0.800 0.369 0.811
Cl 0.443 0.688 0.340
Cl 0.373 0.765 0.568
Cl 0.119 0.011 0.340
Cl 0.698 0.942 0.569
Cl 0.521 0.088 0.569
Cl 0.796 0.864 0.341
Cl 0.959 0.057 0.837
Cl 0.076 0.645 0.071
Cl 0.866 0.708 0.849
Cl 0.239 0.808 0.838
Cl 0.443 0.188 0.341
Cl 0.375 0.266 0.569
Cl 0.620 0.511 0.340
Cl 0.198 0.442 0.569
Cl 0.522 0.590 0.568
Cl 0.295 0.364 0.341
Cl 0.712 0.463 0.070
Cl 0.828 0.926 0.072
Cl 0.356 0.396 0.072
Cl 0.487 0.527 0.836
Cl 0.945 0.688 0.341
Cl 0.875 0.766 0.569
Cl 0.620 0.011 0.341
Cl 0.197 0.940 0.568
Cl 0.022 0.089 0.568
Cl 0.298 0.866 0.340
Cl 0.421 0.172 0.839
Cl 0.449 0.744 0.060
Cl 0.603 0.990 0.839
Cl 0.176 0.017 0.060
Cl 0.943 0.188 0.340
Cl 0.874 0.265 0.568
Cl 0.120 0.513 0.341
Cl 0.697 0.442 0.568
Cl 0.020 0.587 0.569
Cl 0.797 0.365 0.340
Cl 0.139 0.436 0.849
Cr has 6 Cl at 2.33–2.34 Å; Sn has 4 Cl at 2.28 Å.
Volume 27.28 Å³/atom. Energy +1.2 meV/atom.
By those neighbours, the Cr polyhedra share edges with one another and form sheets; no two Sn share an anion. All the bonds between cations and anions together form isolated groups and sheets.

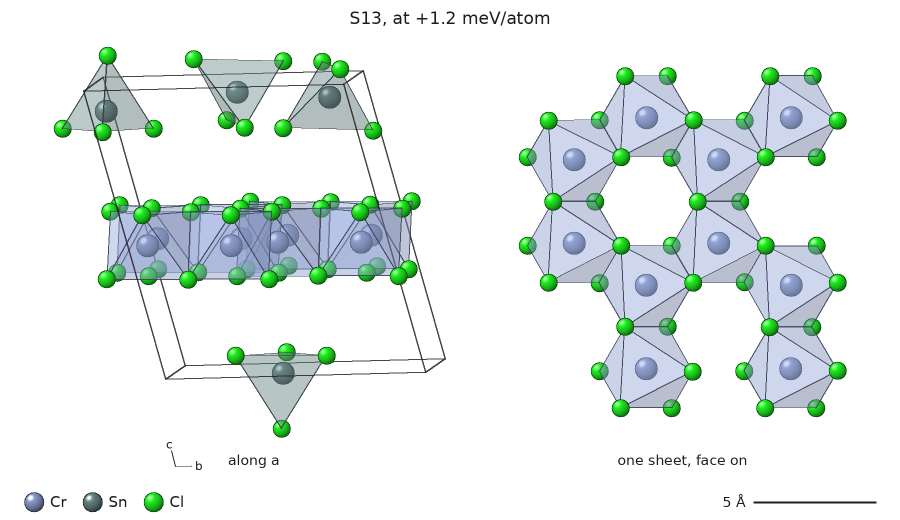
S13, at +1.2 meV/atom, seen along a (left) and as one sheet, face on (right), with its conventional cell outlined. Polyhedra are drawn round Cr and Sn.

S14, with 26 atoms in the cell that was calculated:
Pc; a 11.663, b 10.265, c 5.898, α 90.0, β 95.4, γ 90.0
Cr 2a 0.002 0.916 0.012
Cr 2a 0.002 0.416 0.520
Sn 2a 0.498 0.752 0.276
Cl 2a 0.886 0.928 0.313
Cl 2a 0.887 0.251 0.347
Cl 2a 0.117 0.074 0.208
Cl 2a 0.116 0.249 0.685
Cl 2a 0.618 0.133 0.030
Cl 2a 0.380 0.627 0.475
Cl 2a 0.387 0.887 0.038
Cl 2a 0.887 0.426 0.824
Cl 2a 0.118 0.573 0.718
Cl 2a 0.606 0.374 0.558
Cr has 6 Cl at 2.33–2.34 Å; Sn has 4 Cl at 2.28 Å.
Volume 27.04 Å³/atom. Energy +1.2 meV/atom.
By those neighbours, the Cr polyhedra share edges with one another and form sheets; no two Sn share an anion. All the bonds between cations and anions together form isolated groups and sheets.

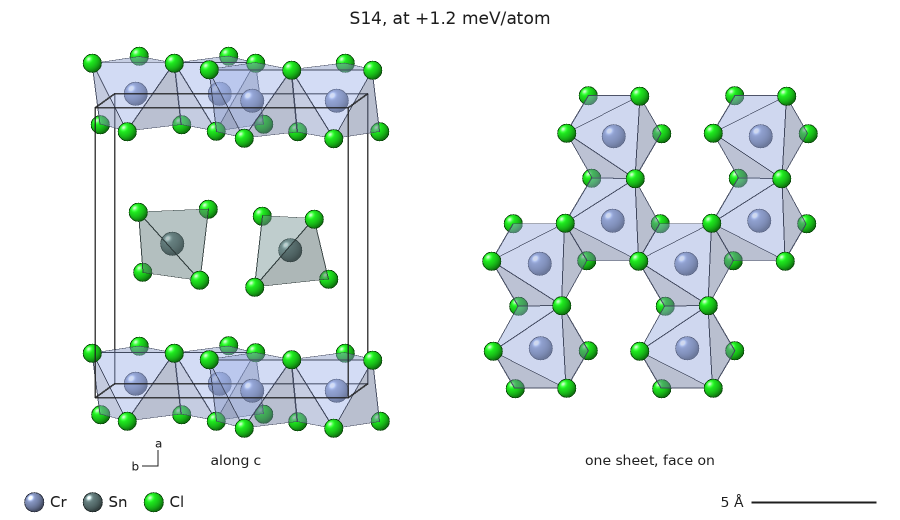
S14, at +1.2 meV/atom, seen along c (left) and as one sheet, face on (right), with its conventional cell outlined. Polyhedra are drawn round Cr and Sn.

S15, with 52 atoms in the cell that was calculated:
P1; a 5.900, b 15.223, c 15.787, α 83.0, β 86.7, γ 86.6
Cr 0.303 0.459 0.041
Cr 0.803 0.542 0.958
Cr 0.296 0.291 0.206
Cr 0.795 0.709 0.792
Cr 0.299 0.958 0.541
Cr 0.799 0.041 0.457
Cr 0.294 0.792 0.708
Cr 0.795 0.206 0.289
Sn 0.584 0.998 0.998
Sn 0.528 0.256 0.748
Sn 0.061 0.497 0.499
Sn 0.531 0.746 0.254
Cl 0.791 0.743 0.142
Cl 0.746 0.256 0.862
Cl 0.801 0.987 0.114
Cl 0.825 0.011 0.879
Cl 0.601 0.345 0.268
Cl 0.989 0.226 0.155
Cl 0.099 0.775 0.842
Cl 0.487 0.654 0.732
Cl 0.635 0.685 0.931
Cl 0.466 0.315 0.068
Cl 0.133 0.434 0.179
Cl 0.964 0.566 0.819
Cl 0.496 0.478 0.908
Cl 0.610 0.523 0.092
Cl 0.998 0.404 0.980
Cl 0.110 0.597 0.018
Cl 0.321 0.624 0.262
Cl 0.291 0.381 0.738
Cl 0.856 0.502 0.380
Cl 0.813 0.496 0.615
Cl 0.766 0.252 0.629
Cl 0.725 0.747 0.375
Cl 0.300 0.372 0.507
Cl 0.276 0.617 0.494
Cl 0.600 0.847 0.769
Cl 0.986 0.728 0.658
Cl 0.101 0.271 0.339
Cl 0.488 0.152 0.229
Cl 0.632 0.184 0.428
Cl 0.461 0.815 0.570
Cl 0.132 0.936 0.680
Cl 0.961 0.063 0.317
Cl 0.492 0.976 0.408
Cl 0.606 0.024 0.591
Cl 0.994 0.903 0.480
Cl 0.106 0.097 0.517
Cl 0.309 0.136 0.762
Cl 0.289 0.869 0.238
Cl 0.375 0.876 0.999
Cl 0.331 0.117 0.000
Cr has 6 Cl at 2.33–2.34 Å; Sn has 4 Cl at 2.28 Å.
Volume 26.98 Å³/atom. Energy +1.3 meV/atom.
By those neighbours, the Cr polyhedra share edges with one another and form sheets; no two Sn share an anion. All the bonds between cations and anions together form isolated groups and sheets.

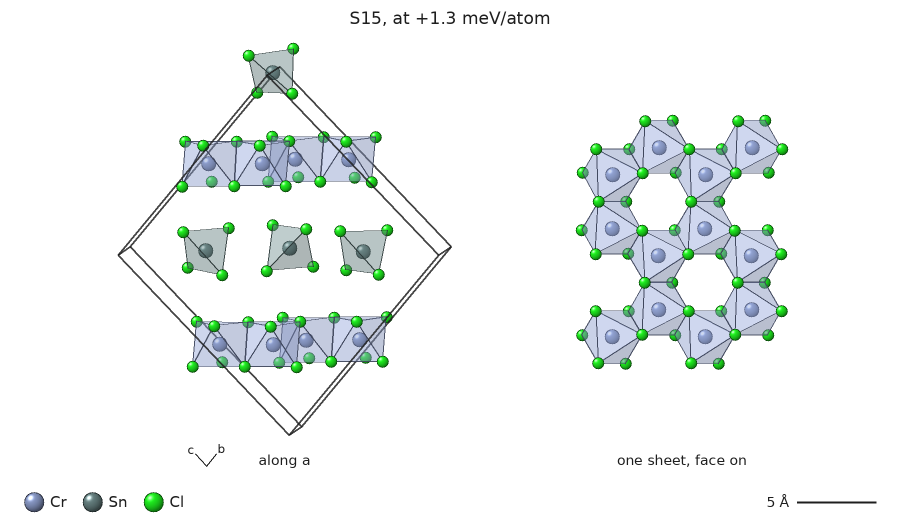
S15, at +1.3 meV/atom, seen along a (left) and as one sheet, face on (right), with its conventional cell outlined. Polyhedra are drawn round Cr and Sn.

S16, with 52 atoms in the cell that was calculated:
P1; a 11.830, b 11.836, c 13.134, α 63.3, β 80.9, γ 60.2
Cr 0.489 0.524 0.998
Cr 0.155 0.690 0.000
Cr 0.490 0.022 0.999
Cr 0.657 0.689 0.997
Cr 0.989 0.025 0.998
Cr 0.656 0.191 0.997
Cr 0.990 0.522 0.000
Cr 0.158 0.188 0.001
Sn 0.053 0.137 0.492
Sn 0.985 0.633 0.449
Sn 0.439 0.597 0.553
Sn 0.574 0.088 0.502
Cl 0.156 0.471 0.116
Cl 0.008 0.796 0.113
Cl 0.334 0.617 0.114
Cl 0.488 0.743 0.883
Cl 0.636 0.919 0.884
Cl 0.311 0.095 0.886
Cl 0.974 0.853 0.380
Cl 0.960 0.559 0.640
Cl 0.097 0.904 0.604
Cl 0.029 0.244 0.608
Cl 0.156 0.970 0.115
Cl 0.513 0.792 0.112
Cl 0.336 0.113 0.116
Cl 0.488 0.242 0.884
Cl 0.135 0.919 0.885
Cl 0.310 0.596 0.885
Cl 0.862 0.260 0.381
Cl 0.220 0.138 0.379
Cl 0.766 0.973 0.610
Cl 0.596 0.974 0.393
Cl 0.658 0.971 0.112
Cl 0.510 0.295 0.112
Cl 0.832 0.122 0.110
Cl 0.990 0.242 0.885
Cl 0.140 0.416 0.890
Cl 0.813 0.595 0.884
Cl 0.522 0.323 0.385
Cl 0.411 0.083 0.621
Cl 0.636 0.391 0.596
Cl 0.280 0.537 0.640
Cl 0.657 0.471 0.112
Cl 0.011 0.293 0.114
Cl 0.834 0.616 0.113
Cl 0.989 0.741 0.885
Cl 0.633 0.421 0.882
Cl 0.812 0.098 0.882
Cl 0.380 0.718 0.362
Cl 0.457 0.741 0.613
Cl 0.181 0.478 0.411
Cl 0.822 0.642 0.367
Cr has 6 Cl at 2.33–2.34 Å; Sn has 4 Cl at 2.28 Å.
Volume 27.30 Å³/atom. Energy +1.4 meV/atom.
By those neighbours, the Cr polyhedra share edges with one another and form sheets; no two Sn share an anion. All the bonds between cations and anions together form isolated groups and sheets.

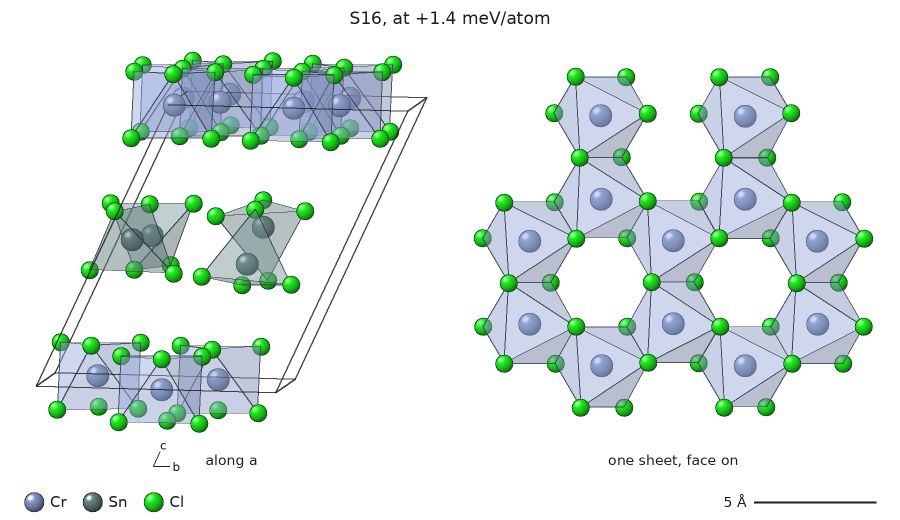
S16, at +1.4 meV/atom, seen along a (left) and as one sheet, face on (right), with its conventional cell outlined. Polyhedra are drawn round Cr and Sn.

S17, with 52 atoms in the cell that was calculated:
P1; a 11.808, b 11.837, c 12.829, α 72.1, β 67.6, γ 60.1
Cr 0.418 0.359 0.500
Cr 0.586 0.025 0.500
Cr 0.421 0.856 0.500
Cr 0.088 0.024 0.499
Cr 0.920 0.859 0.498
Cr 0.086 0.526 0.498
Cr 0.921 0.357 0.499
Cr 0.587 0.524 0.499
Sn 0.731 0.287 0.056
Sn 0.770 0.806 0.946
Sn 0.258 0.903 0.998
Sn 0.259 0.401 0.001
Cl 0.389 0.844 0.116
Cl 0.725 0.763 0.140
Cl 0.532 0.468 0.109
Cl 0.611 0.005 0.889
Cl 0.537 0.173 0.615
Cl 0.715 0.849 0.613
Cl 0.468 0.709 0.386
Cl 0.293 0.032 0.386
Cl 0.115 0.887 0.385
Cl 0.615 0.887 0.386
Cl 0.392 0.995 0.614
Cl 0.391 0.496 0.613
Cl 0.542 0.670 0.613
Cl 0.216 0.848 0.614
Cl 0.466 0.211 0.386
Cl 0.790 0.035 0.385
Cl 0.471 0.375 0.887
Cl 0.691 0.105 0.114
Cl 0.820 0.309 0.863
Cl 0.232 0.103 0.892
Cl 0.885 0.269 0.134
Cl 0.161 0.570 0.103
Cl 0.049 0.913 0.105
Cl 0.126 0.446 0.890
Cl 0.039 0.673 0.612
Cl 0.213 0.350 0.614
Cl 0.969 0.209 0.385
Cl 0.792 0.532 0.384
Cl 0.614 0.386 0.386
Cl 0.115 0.386 0.386
Cl 0.891 0.498 0.611
Cl 0.891 0.997 0.611
Cl 0.040 0.172 0.613
Cl 0.716 0.347 0.613
Cl 0.277 0.210 0.123
Cl 0.291 0.534 0.385
Cl 0.978 0.809 0.874
Cl 0.968 0.711 0.384
Cl 0.361 0.748 0.880
Cl 0.767 0.645 0.885
Cr has 6 Cl at 2.33–2.34 Å; Sn has 4 Cl at 2.28 Å.
Volume 27.34 Å³/atom. Energy +1.4 meV/atom.
By those neighbours, the Cr polyhedra share edges with one another and form sheets; no two Sn share an anion. All the bonds between cations and anions together form isolated groups and sheets.

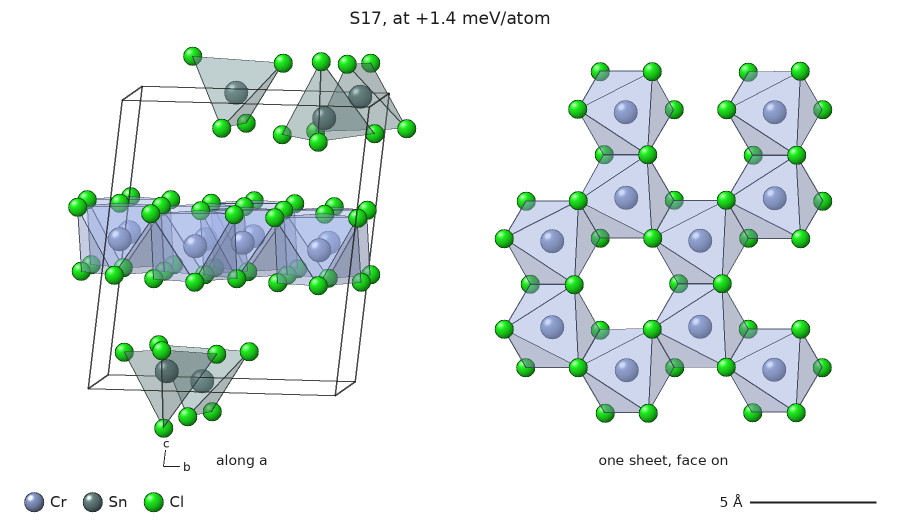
S17, at +1.4 meV/atom, seen along a (left) and as one sheet, face on (right), with its conventional cell outlined. Polyhedra are drawn round Cr and Sn.

S18, with 52 atoms in the cell that was calculated:
P1; a 10.251, b 11.701, c 11.862, α 86.9, β 90.0, γ 90.0
Cr 0.261 0.542 0.818
Cr 0.428 0.541 0.568
Cr 0.761 0.545 0.068
Cr 0.928 0.546 0.319
Cr 0.261 0.541 0.318
Cr 0.428 0.540 0.069
Cr 0.761 0.546 0.568
Cr 0.928 0.547 0.818
Sn 0.431 0.089 0.908
Sn 0.032 0.044 0.419
Sn 0.532 0.043 0.467
Sn 0.931 0.999 0.978
Cl 0.941 0.978 0.788
Cl 0.442 0.111 0.097
Cl 0.609 0.175 0.825
Cl 0.097 0.658 0.240
Cl 0.093 0.429 0.398
Cl 0.418 0.656 0.723
Cl 0.271 0.427 0.663
Cl 0.418 0.426 0.413
Cl 0.271 0.654 0.474
Cl 0.933 0.186 0.021
Cl 0.433 0.901 0.867
Cl 0.739 0.921 0.043
Cl 0.126 0.908 0.537
Cl 0.593 0.658 0.489
Cl 0.596 0.429 0.647
Cl 0.918 0.660 0.974
Cl 0.771 0.433 0.412
Cl 0.918 0.431 0.163
Cl 0.771 0.660 0.224
Cl 0.179 0.132 0.299
Cl 0.880 0.956 0.312
Cl 0.380 0.130 0.574
Cl 0.627 0.178 0.349
Cl 0.096 0.659 0.739
Cl 0.093 0.430 0.897
Cl 0.419 0.654 0.224
Cl 0.272 0.425 0.164
Cl 0.418 0.427 0.913
Cl 0.270 0.654 0.975
Cl 0.938 0.177 0.526
Cl 0.438 0.910 0.359
Cl 0.679 0.954 0.587
Cl 0.109 0.912 0.061
Cl 0.593 0.656 0.990
Cl 0.596 0.427 0.147
Cl 0.918 0.661 0.473
Cl 0.770 0.433 0.911
Cl 0.918 0.432 0.663
Cl 0.772 0.662 0.723
Cl 0.239 0.166 0.843
Cr has 6 Cl at 2.33–2.34 Å; Sn has 4 Cl at 2.28–2.29 Å.
Volume 27.32 Å³/atom. Energy +1.4 meV/atom.
By those neighbours, the Cr polyhedra share edges with one another and form sheets; no two Sn share an anion. All the bonds between cations and anions together form isolated groups and sheets.

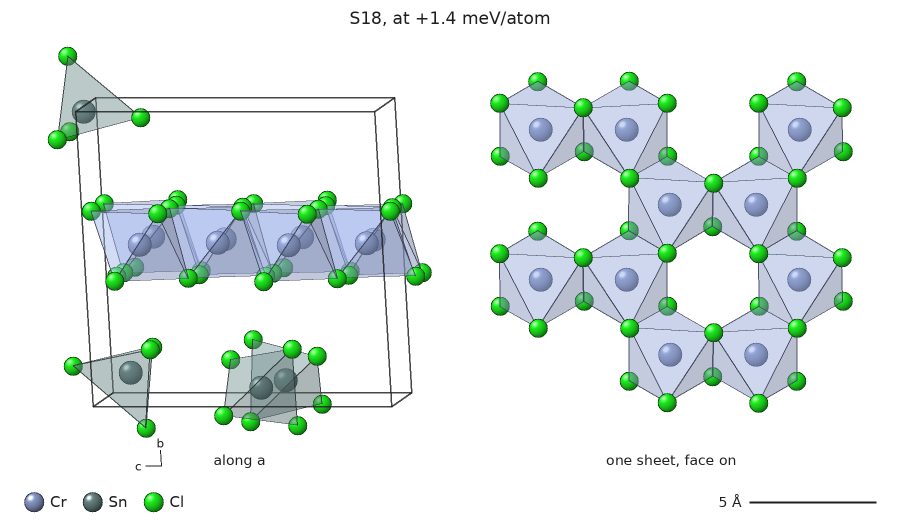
S18, at +1.4 meV/atom, seen along a (left) and as one sheet, face on (right), with its conventional cell outlined. Polyhedra are drawn round Cr and Sn.

S19, with 52 atoms in the cell that was calculated:
P1; a 11.819, b 11.831, c 12.396, α 80.7, β 71.0, γ 60.1
Cr 0.952 0.886 0.553
Cr 0.120 0.051 0.554
Cr 0.954 0.384 0.554
Cr 0.119 0.552 0.554
Cr 0.454 0.883 0.553
Cr 0.620 0.051 0.552
Cr 0.453 0.384 0.553
Cr 0.621 0.550 0.553
Sn 0.942 0.749 0.001
Sn 0.829 0.250 0.051
Sn 0.430 0.848 0.055
Sn 0.302 0.357 0.110
Cl 0.362 0.359 0.916
Cl 0.956 0.569 0.938
Cl 0.892 0.739 0.195
Cl 0.923 0.720 0.667
Cl 0.148 0.719 0.440
Cl 0.249 0.039 0.668
Cl 0.826 0.895 0.438
Cl 0.001 0.043 0.440
Cl 0.573 0.892 0.665
Cl 0.746 0.420 0.169
Cl 0.778 0.933 0.943
Cl 0.850 0.067 0.158
Cl 0.463 0.177 0.175
Cl 0.925 0.218 0.668
Cl 0.151 0.217 0.441
Cl 0.748 0.540 0.667
Cl 0.324 0.394 0.441
Cl 0.002 0.541 0.440
Cl 0.070 0.396 0.669
Cl 0.147 0.747 0.928
Cl 0.039 0.210 0.934
Cl 0.517 0.680 0.934
Cl 0.220 0.886 0.169
Cl 0.425 0.716 0.667
Cl 0.649 0.717 0.439
Cl 0.746 0.043 0.666
Cl 0.324 0.894 0.440
Cl 0.503 0.039 0.438
Cl 0.070 0.895 0.667
Cl 0.282 0.540 0.169
Cl 0.409 0.033 0.953
Cl 0.098 0.357 0.174
Cl 0.683 0.303 0.946
Cl 0.424 0.216 0.666
Cl 0.647 0.218 0.438
Cl 0.248 0.541 0.668
Cl 0.827 0.394 0.439
Cl 0.501 0.541 0.440
Cl 0.573 0.392 0.666
Cl 0.573 0.794 0.164
Cr has 6 Cl at 2.33–2.34 Å; Sn has 4 Cl at 2.28 Å.
Volume 27.32 Å³/atom. Energy +1.4 meV/atom.
By those neighbours, the Cr polyhedra share edges with one another and form sheets; no two Sn share an anion. All the bonds between cations and anions together form isolated groups and sheets.

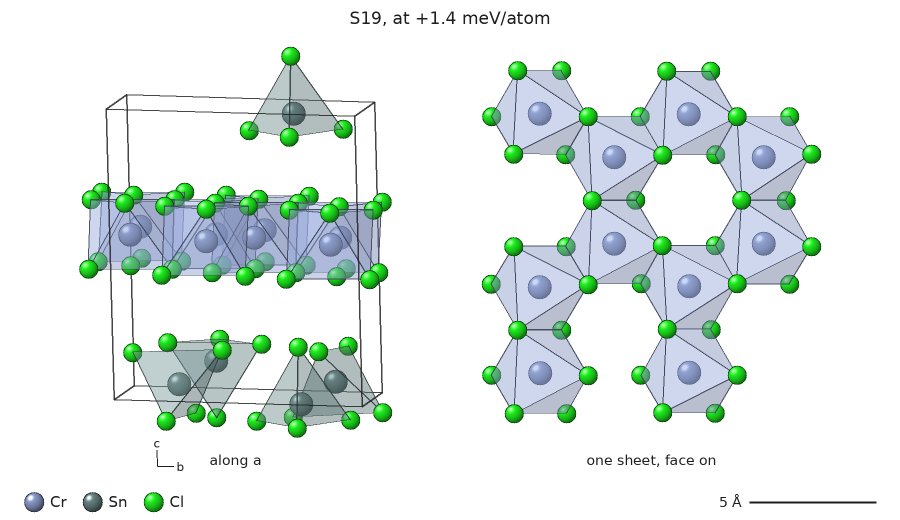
S19, at +1.4 meV/atom, seen along a (left) and as one sheet, face on (right), with its conventional cell outlined. Polyhedra are drawn round Cr and Sn.

S20, with 52 atoms in the cell that was calculated:
P1; a 11.817, b 11.831, c 12.838, α 67.2, β 85.3, γ 60.1
Cr 0.916 0.478 0.446
Cr 0.084 0.644 0.446
Cr 0.417 0.476 0.445
Cr 0.583 0.644 0.445
Cr 0.918 0.976 0.448
Cr 0.083 0.145 0.447
Cr 0.417 0.977 0.446
Cr 0.585 0.142 0.446
Sn 0.373 0.505 0.998
Sn 0.857 0.433 0.944
Sn 0.461 0.029 0.947
Sn 0.959 0.952 0.890
Cl 0.996 0.852 0.084
Cl 0.205 0.471 0.071
Cl 0.325 0.611 0.804
Cl 0.731 0.546 0.331
Cl 0.768 0.577 0.560
Cl 0.058 0.867 0.334
Cl 0.943 0.255 0.559
Cl 0.092 0.430 0.560
Cl 0.908 0.191 0.333
Cl 0.011 0.453 0.830
Cl 0.566 0.292 0.056
Cl 0.660 0.541 0.835
Cl 0.766 0.165 0.823
Cl 0.231 0.544 0.331
Cl 0.270 0.575 0.560
Cl 0.556 0.366 0.332
Cl 0.444 0.754 0.559
Cl 0.592 0.430 0.559
Cl 0.409 0.690 0.331
Cl 0.390 0.653 0.060
Cl 0.830 0.542 0.064
Cl 0.310 0.011 0.064
Cl 0.486 0.918 0.830
Cl 0.734 0.041 0.333
Cl 0.768 0.077 0.560
Cl 0.056 0.368 0.332
Cl 0.947 0.752 0.562
Cl 0.092 0.931 0.562
Cl 0.908 0.692 0.333
Cl 0.132 0.983 0.826
Cl 0.660 0.924 0.053
Cl 0.950 0.798 0.830
Cl 0.930 0.197 0.047
Cl 0.231 0.045 0.332
Cl 0.269 0.077 0.560
Cl 0.555 0.868 0.332
Cl 0.446 0.252 0.559
Cl 0.593 0.928 0.560
Cl 0.410 0.190 0.332
Cl 0.388 0.265 0.841
Cr has 6 Cl at 2.33–2.34 Å; Sn has 4 Cl at 2.28 Å.
Volume 27.32 Å³/atom. Energy +1.4 meV/atom.

S21, with 52 atoms in the cell that was calculated:
P1; a 11.821, b 11.823, c 12.806, α 107.6, β 94.5, γ 119.9
Cr 0.701 0.848 0.000
Cr 0.868 0.682 0.000
Cr 0.368 0.183 0.002
Cr 0.202 0.850 0.002
Cr 0.701 0.349 0.000
Cr 0.867 0.181 0.999
Cr 0.368 0.683 0.000
Cr 0.200 0.349 0.000
Sn 0.398 0.400 0.500
Sn 0.912 0.325 0.554
Sn 0.482 0.874 0.446
Sn 0.997 0.801 0.503
Cl 0.072 0.895 0.115
Cl 0.496 0.635 0.887
Cl 0.998 0.638 0.887
Cl 0.573 0.896 0.115
Cl 0.908 0.567 0.397
Cl 0.396 0.293 0.622
Cl 0.470 0.030 0.384
Cl 0.838 0.217 0.360
Cl 0.757 0.367 0.621
Cl 0.533 0.384 0.386
Cl 0.181 0.289 0.391
Cl 0.996 0.913 0.387
Cl 0.897 0.070 0.112
Cl 0.819 0.781 0.885
Cl 0.174 0.460 0.885
Cl 0.247 0.746 0.114
Cl 0.396 0.073 0.117
Cl 0.320 0.282 0.886
Cl 0.673 0.460 0.886
Cl 0.748 0.247 0.113
Cl 0.071 0.394 0.113
Cl 0.496 0.136 0.887
Cl 0.997 0.135 0.885
Cl 0.573 0.396 0.115
Cl 0.930 0.175 0.622
Cl 0.552 0.977 0.641
Cl 0.484 0.634 0.602
Cl 0.869 0.816 0.624
Cl 0.216 0.909 0.606
Cl 0.638 0.833 0.383
Cl 0.274 0.665 0.382
Cl 0.119 0.534 0.613
Cl 0.896 0.571 0.114
Cl 0.819 0.282 0.885
Cl 0.173 0.961 0.889
Cl 0.249 0.250 0.115
Cl 0.395 0.571 0.114
Cl 0.323 0.787 0.889
Cl 0.673 0.958 0.885
Cl 0.749 0.748 0.114
Cr has 6 Cl at 2.33–2.34 Å; Sn has 4 Cl at 2.28 Å.
Volume 27.31 Å³/atom. Energy +1.4 meV/atom.

S22, with 52 atoms in the cell that was calculated:
P1; a 11.814, b 11.815, c 11.919, α 95.9, β 94.1, γ 119.8
Cr 0.706 0.116 0.503
Cr 0.372 0.948 0.502
Cr 0.872 0.949 0.505
Cr 0.205 0.115 0.505
Cr 0.205 0.614 0.500
Cr 0.872 0.449 0.502
Cr 0.372 0.448 0.504
Cr 0.705 0.616 0.504
Sn 0.438 0.502 0.951
Sn 0.460 0.023 0.059
Sn 0.949 0.910 0.004
Sn 0.954 0.411 0.000
Cl 0.289 0.842 0.111
Cl 0.445 0.005 0.866
Cl 0.904 0.745 0.110
Cl 0.410 0.664 0.889
Cl 0.696 0.762 0.391
Cl 0.556 0.627 0.618
Cl 0.521 0.436 0.392
Cl 0.381 0.303 0.618
Cl 0.342 0.084 0.389
Cl 0.734 0.981 0.618
Cl 0.845 0.085 0.390
Cl 0.234 0.979 0.617
Cl 0.557 0.127 0.616
Cl 0.521 0.938 0.389
Cl 0.381 0.801 0.614
Cl 0.696 0.262 0.389
Cl 0.653 0.037 0.126
Cl 0.452 0.206 0.129
Cl 0.025 0.103 0.124
Cl 0.105 0.932 0.892
Cl 0.800 0.399 0.111
Cl 0.877 0.209 0.893
Cl 0.248 0.303 0.896
Cl 0.761 0.860 0.892
Cl 0.197 0.261 0.390
Cl 0.057 0.126 0.619
Cl 0.020 0.937 0.391
Cl 0.881 0.803 0.618
Cl 0.842 0.585 0.388
Cl 0.231 0.477 0.615
Cl 0.343 0.582 0.388
Cl 0.736 0.481 0.618
Cl 0.058 0.629 0.613
Cl 0.019 0.437 0.387
Cl 0.881 0.304 0.616
Cl 0.197 0.761 0.387
Cl 0.146 0.475 0.114
Cl 0.991 0.563 0.882
Cl 0.490 0.550 0.144
Cl 0.606 0.490 0.877
Cr has 6 Cl at 2.33–2.34 Å; Sn has 4 Cl at 2.28 Å.
Volume 27.34 Å³/atom. Energy +1.5 meV/atom.

S44, with 52 atoms in the cell that was calculated:
P21/c; a 12.655, b 10.261, c 11.843, α 90.0, β 111.1, γ 90.0
Cr 4e 0.000 0.084 0.125
Cr 4e 0.000 0.582 0.875
Sn 4e 0.458 0.215 0.713
Cl 4e 0.114 0.074 0.330
Cl 4e 0.114 0.751 0.346
Cl 4e 0.113 0.927 0.580
Cl 4e 0.887 0.748 0.905
Cl 4e 0.888 0.074 0.920
Cl 4e 0.354 0.746 0.751
Cl 4e 0.427 0.348 0.383
Cl 4e 0.631 0.910 0.850
Cl 4e 0.114 0.428 0.330
Cl 4e 0.388 0.059 0.568
Cr has 6 Cl at 2.33–2.34 Å; Sn has 4 Cl at 2.28–2.29 Å.
Volume 27.60 Å³/atom. Energy +1.9 meV/atom.
By those neighbours, the Cr polyhedra share edges with one another and form sheets; no two Sn share an anion. All the bonds between cations and anions together form isolated groups and sheets.

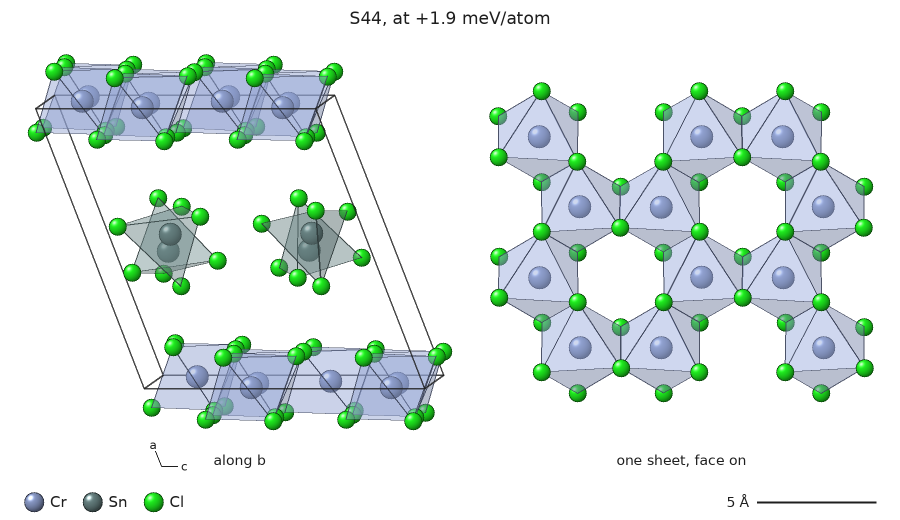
S44, at +1.9 meV/atom, seen along b (left) and as one sheet, face on (right), with its conventional cell outlined. Polyhedra are drawn round Cr and Sn.

The lowest state's formation energy from the elements is -1.174 eV per atom. It lies at +13.3 meV/atom against the lowest mixture of the competing phases that were tried. At 0 K in this potential, Cr2SnCl10 is unstable against decomposition into CrCl3 and SnCl4. In this potential, at 100, 200 and 300 K Cr2SnCl10 is unstable, and would split into CrCl3 and SnCl4; at 450, 600, 750 and 900 K it is unstable, and would split into CrCl3 and SnCl4 gas.
